# Absorption with the atoms in motion: Ba4SnW3O14, polymorph S1

The nominal charges in Ba4SnW3O14 are Ba +2, Sn +2, W +6 and O -2.

## Absorption with the atoms in motion, of Ba4SnW3O14 in polymorph S1

Structure: S1 (Cm), 22 atoms

Displacing a supercell's atoms lets light drive transitions that the static crystal forbids, by momentum or by symmetry, and it shifts and smears the allowed ones. So the independent-particle spectrum of the main supercell of 88 atoms, from the calculation of the gap against temperature, is compared at rest and as displaced for 300 K. Each is VASP's, in r²SCAN+rVV10 at the held density, on a 3×3×2 mesh of 9 distinct wave vectors, with Gaussians of 0.1 eV. It is used up to 6.96 eV, within which the empty bands cover every transition. The density comes from one wave vector and the mesh need not have the crystal's symmetry, so directions that should be alike can differ a little.

### At rest

The least gap on the mesh is 3.0217 eV. VASP printed these diagonal components:

```
  frequency dependent IMAGINARY DIELECTRIC FUNCTION (independent particle, no local field effects) density-density
     E(ev)      X         Y         Z
    2.000000    0.000000    0.000000    0.000000
    2.100000    0.000000    0.000000    0.000000
    2.200000    0.000000    0.000000    0.000000
    2.300000    0.000000    0.000000    0.000000
    2.400000    0.000000    0.000000    0.000000
    2.500000    0.000000    0.000000    0.000000
    2.600000    0.000000    0.000000    0.000000
    2.700000    0.000000    0.000000    0.000000
    2.800000    0.000000    0.000000    0.000000
    2.900000    0.000034    0.000014    0.000019
    3.000000    0.005427    0.003346    0.003446
    3.100000    0.138370    0.131575    0.105108
    3.200000    0.700778    1.081438    0.663736
    3.300000    0.975852    2.627519    1.312275
    3.400000    1.047242    3.576207    1.470786
    3.500000    2.367402    3.549598    2.007404
    3.600000    4.684361    2.079034    2.823262
    3.700000    5.115574    1.056855    1.684673
    3.800000    4.279654    1.276755    0.803528
    3.900000    2.583450    1.588932    0.598329
    4.000000    1.166596    1.121545    0.456181
    4.100000    0.579797    0.738977    0.934412
    4.200000    0.733764    1.390352    1.881779
    4.300000    1.263982    2.379412    2.217939
    4.400000    1.501417    3.081656    1.965338
    4.500000    1.528495    3.988165    2.086125
    4.600000    1.744573    4.775242    3.302583
    4.700000    2.416149    6.964080    4.195230
    4.800000    3.110834    7.836601    4.267118
    4.900000    4.452438    7.568745    4.750214
    5.000000    5.392031    7.075309    5.360508
    5.100000    5.711129    7.451095    5.970535
    5.200000    6.040452    7.460790    7.591421
    5.300000    5.750775    7.474143    8.729546
    5.400000    5.259068    8.494873    9.154555
    5.500000    5.284861    8.423133    8.672800
    5.600000    6.155974    7.956845    7.357913
    5.700000    6.219066    8.094440    6.497976
    5.800000    5.776049    7.571813    6.201258
    5.900000    4.984993    6.506761    5.938211
    6.000000    3.959673    5.491306    4.914839
    6.100000    3.661832    4.781040    3.786289
    6.200000    3.856160    4.500239    3.377583
    6.300000    3.813744    4.038869    3.022074
    6.400000    3.541413    3.199793    2.631468
    6.500000    3.234136    2.830335    2.185622
    6.600000    3.345757    2.794532    1.878362
    6.700000    3.833509    2.630521    2.011776
    6.800000    3.658618    2.348836    2.101098
    6.900000    3.287680    2.007022    2.013862
```

### At 300 K, pattern 1, forward

The least gap on the mesh is 2.4158 eV. VASP printed these diagonal components:

```
  frequency dependent IMAGINARY DIELECTRIC FUNCTION (independent particle, no local field effects) density-density
     E(ev)      X         Y         Z
    2.000000    0.000000    0.000000    0.000000
    2.100000    0.000001    0.000000    0.000000
    2.200000    0.000143    0.000029    0.000048
    2.300000    0.004526    0.001658    0.002267
    2.400000    0.030012    0.040532    0.027184
    2.500000    0.071524    0.269440    0.099457
    2.600000    0.118608    0.405633    0.160598
    2.700000    0.339927    0.401229    0.260344
    2.800000    0.920211    0.600755    0.448075
    2.900000    1.983631    0.870184    0.736797
    3.000000    2.494635    0.928358    0.710232
    3.100000    2.002992    1.143419    0.796213
    3.200000    1.955705    1.632297    0.889261
    3.300000    2.409232    2.242928    1.168890
    3.400000    2.550558    1.936828    1.485650
    3.500000    2.273093    1.448265    1.469640
    3.600000    2.331023    1.443474    1.221589
    3.700000    2.194240    1.372961    1.016930
    3.800000    1.709306    1.235390    0.889774
    3.900000    1.616682    1.275286    0.902566
    4.000000    1.548938    1.482748    0.977622
    4.100000    1.474291    1.783367    1.081492
    4.200000    1.348440    2.262070    1.331991
    4.300000    1.379659    3.137937    1.776178
    4.400000    1.675956    3.715364    2.186219
    4.500000    2.121725    3.829582    2.729345
    4.600000    2.703899    4.454050    3.246090
    4.700000    3.379840    5.420073    3.440675
    4.800000    4.161717    5.958187    3.944310
    4.900000    4.793415    6.756974    4.797738
    5.000000    5.161738    7.032594    5.629110
    5.100000    5.467110    7.278613    6.434651
    5.200000    5.434527    7.371101    6.886691
    5.300000    5.078047    7.256913    6.772439
    5.400000    5.016260    7.257163    6.778939
    5.500000    5.284446    7.343121    6.654528
    5.600000    5.251100    7.153700    6.165978
    5.700000    5.341200    6.686826    5.488100
    5.800000    5.191376    6.142121    4.897653
    5.900000    4.852562    5.648889    4.484842
    6.000000    4.429079    5.426545    4.098170
    6.100000    4.145341    5.306977    3.753912
    6.200000    3.951711    5.108726    3.551891
    6.300000    3.711800    4.762619    3.259571
    6.400000    3.446405    4.312218    2.996035
    6.500000    3.327817    3.895327    2.840765
    6.600000    3.232482    3.424689    2.693370
    6.700000    3.189237    3.083553    2.496206
    6.800000    3.173758    2.827018    2.330838
    6.900000    3.217774    2.547795    2.248180
```

### At 300 K, pattern 1, reversed

The least gap on the mesh is 2.6368 eV. VASP printed these diagonal components:

```
  frequency dependent IMAGINARY DIELECTRIC FUNCTION (independent particle, no local field effects) density-density
     E(ev)      X         Y         Z
    2.000000    0.000000    0.000000    0.000000
    2.100000    0.000000    0.000000    0.000000
    2.200000    0.000000    0.000000    0.000000
    2.300000    0.000000    0.000000    0.000000
    2.400000    0.000181    0.000065    0.000105
    2.500000    0.011976    0.004675    0.007336
    2.600000    0.114557    0.049125    0.073862
    2.700000    0.171659    0.112506    0.121484
    2.800000    0.117989    0.235300    0.120215
    2.900000    0.141335    0.400270    0.219362
    3.000000    0.171618    0.423033    0.227954
    3.100000    0.409471    0.586052    0.357321
    3.200000    0.861081    1.079323    0.702586
    3.300000    1.199872    1.912211    1.026514
    3.400000    1.116665    2.638467    1.309484
    3.500000    1.318774    2.515518    1.641816
    3.600000    1.661858    1.760786    1.621931
    3.700000    1.994233    1.642614    1.578632
    3.800000    2.322566    1.896407    1.778810
    3.900000    2.517281    2.204054    2.226603
    4.000000    2.805517    2.798048    2.876885
    4.100000    3.231313    3.409586    3.340056
    4.200000    3.414410    3.920240    3.694489
    4.300000    3.398316    4.748744    3.954950
    4.400000    3.031435    5.796056    4.445666
    4.500000    3.120747    6.597597    4.884719
    4.600000    3.438022    6.710907    5.028632
    4.700000    3.797264    6.774404    5.113144
    4.800000    4.380145    7.003432    5.224675
    4.900000    4.892409    6.941522    5.549259
    5.000000    4.963822    6.909362    5.898826
    5.100000    4.898165    7.244712    6.028627
    5.200000    5.056138    7.330523    6.386483
    5.300000    4.926006    7.286560    6.631211
    5.400000    4.657948    7.256104    6.755391
    5.500000    4.723106    7.108048    6.924725
    5.600000    4.805621    6.783772    6.794158
    5.700000    4.705109    6.348880    6.390194
    5.800000    4.628178    5.782633    5.710528
    5.900000    4.698063    5.157321    5.242416
    6.000000    4.749865    4.596043    4.688154
    6.100000    4.559151    4.060387    3.995004
    6.200000    4.212492    3.678834    3.437452
    6.300000    3.941672    3.401919    3.035374
    6.400000    3.697315    3.021482    2.717094
    6.500000    3.517319    2.803119    2.556353
    6.600000    3.488427    2.635681    2.388522
    6.700000    3.449059    2.412519    2.306839
    6.800000    3.401499    2.268904    2.231619
    6.900000    3.237483    2.167838    2.150440
```

### At 300 K, pattern 2, forward

The least gap on the mesh is 2.5418 eV. VASP printed these diagonal components:

```
  frequency dependent IMAGINARY DIELECTRIC FUNCTION (independent particle, no local field effects) density-density
     E(ev)      X         Y         Z
    2.000000    0.000000    0.000000    0.000000
    2.100000    0.000000    0.000000    0.000000
    2.200000    0.000000    0.000000    0.000000
    2.300000    0.000007    0.000076    0.000117
    2.400000    0.000947    0.007286    0.008228
    2.500000    0.021709    0.156056    0.125380
    2.600000    0.093325    0.652916    0.451090
    2.700000    0.134582    0.582307    0.488816
    2.800000    0.290680    0.703398    0.844292
    2.900000    0.501111    1.036459    1.053517
    3.000000    0.665993    1.031996    0.818918
    3.100000    0.866270    1.497445    0.873464
    3.200000    0.962870    1.631282    1.111534
    3.300000    1.441655    1.663695    1.240891
    3.400000    2.557285    1.859424    1.018256
    3.500000    2.684195    1.799910    1.124496
    3.600000    2.123640    1.625638    1.402957
    3.700000    2.458841    1.615530    1.744087
    3.800000    2.570303    1.831809    1.628855
    3.900000    2.143500    1.902167    1.538062
    4.000000    1.960034    2.024702    2.005654
    4.100000    1.852670    2.121478    2.227290
    4.200000    2.012948    2.553273    2.445890
    4.300000    2.157005    3.263273    3.031972
    4.400000    2.355245    4.675607    3.602325
    4.500000    2.659037    5.916515    3.984193
    4.600000    3.275145    6.164664    4.310579
    4.700000    3.726323    6.404654    4.473871
    4.800000    4.185455    6.702063    4.771562
    4.900000    4.535059    7.078747    5.542128
    5.000000    4.685413    7.161604    6.346537
    5.100000    4.579433    6.995073    6.507711
    5.200000    4.530460    6.769106    6.613430
    5.300000    4.633497    6.941798    6.631754
    5.400000    4.859403    7.286057    6.155499
    5.500000    5.130293    7.332384    5.901630
    5.600000    5.193001    7.295746    5.948476
    5.700000    4.941427    6.778585    5.573606
    5.800000    4.900312    5.985640    5.051891
    5.900000    4.963778    5.493300    4.484776
    6.000000    4.762775    5.088008    4.011580
    6.100000    4.352548    4.573347    3.694586
    6.200000    3.932181    4.105517    3.296210
    6.300000    3.739353    3.753216    2.937865
    6.400000    3.704880    3.374302    2.767262
    6.500000    3.721036    3.047036    2.671642
    6.600000    3.573634    2.853797    2.559274
    6.700000    3.420302    2.743093    2.392446
    6.800000    3.405367    2.588795    2.161302
    6.900000    3.553234    2.387181    2.142779
```

### At 300 K, pattern 2, reversed

The least gap on the mesh is 2.6626 eV. VASP printed these diagonal components:

```
  frequency dependent IMAGINARY DIELECTRIC FUNCTION (independent particle, no local field effects) density-density
     E(ev)      X         Y         Z
    2.000000    0.000000    0.000000    0.000000
    2.100000    0.000000    0.000000    0.000000
    2.200000    0.000000    0.000000    0.000000
    2.300000    0.000000    0.000000    0.000000
    2.400000    0.000006    0.000005    0.000003
    2.500000    0.000651    0.000554    0.000341
    2.600000    0.010596    0.009939    0.006066
    2.700000    0.035165    0.032593    0.017693
    2.800000    0.084601    0.083765    0.033703
    2.900000    0.174408    0.262821    0.128106
    3.000000    0.401176    0.528487    0.344591
    3.100000    1.083882    0.582766    0.468499
    3.200000    1.958800    0.867132    0.671372
    3.300000    2.236819    1.641321    0.963538
    3.400000    2.631284    2.179946    0.909481
    3.500000    2.983576    2.048482    0.910738
    3.600000    2.293331    1.652555    0.909160
    3.700000    1.681237    1.892514    0.893427
    3.800000    1.388568    2.220954    0.936091
    3.900000    1.507310    2.114543    1.204786
    4.000000    1.970168    2.098912    1.682375
    4.100000    2.050198    2.308868    2.134014
    4.200000    2.062756    2.624858    2.237103
    4.300000    2.680737    3.221129    2.406309
    4.400000    3.046939    4.244447    2.866450
    4.500000    2.989918    5.049602    3.515648
    4.600000    3.120945    5.505961    4.337150
    4.700000    3.436437    6.062681    4.886893
    4.800000    3.790358    6.427133    5.106505
    4.900000    4.246453    6.696127    5.578059
    5.000000    4.611336    7.027305    5.982052
    5.100000    4.960152    7.414244    6.302140
    5.200000    5.215041    7.489120    6.839929
    5.300000    5.137603    7.490939    7.204972
    5.400000    5.092437    7.515863    6.999791
    5.500000    5.457234    7.570946    6.835093
    5.600000    5.836436    7.594413    6.832611
    5.700000    5.485365    7.036983    6.764919
    5.800000    4.931551    6.382590    6.316202
    5.900000    4.666148    5.697441    5.296760
    6.000000    4.651841    5.054281    4.527882
    6.100000    4.233057    4.680545    3.815632
    6.200000    3.843613    4.511898    3.373808
    6.300000    3.665204    4.201422    3.140159
    6.400000    3.509151    3.785194    2.936572
    6.500000    3.461658    3.423829    2.702908
    6.600000    3.498738    3.240521    2.449822
    6.700000    3.448605    3.093602    2.240004
    6.800000    3.463731    2.947303    2.111320
    6.900000    3.393641    2.639080    2.104923
```

### The onset and the weight

VASP's data file has the same curves more finely. Averaged over the three directions, over steps of 0.02 eV, and over each pair of arrangements, they are:

```
E (eV), at rest, pattern 1, pattern 2
2.22 0.0000 0.0001 0.0000
2.24 0.0000 0.0002 0.0000
2.26 0.0000 0.0004 0.0000
2.28 0.0000 0.0008 0.0000
2.30 0.0000 0.0014 0.0000
2.32 0.0000 0.0025 0.0001
2.34 0.0000 0.0042 0.0002
2.36 0.0000 0.0069 0.0006
2.38 0.0000 0.0108 0.0013
2.40 0.0000 0.0165 0.0028
2.42 0.0000 0.0243 0.0057
2.44 0.0000 0.0345 0.0107
2.46 0.0000 0.0471 0.0192
2.48 0.0000 0.0616 0.0323
2.50 0.0000 0.0774 0.0512
2.52 0.0000 0.0935 0.0764
2.54 0.0000 0.1093 0.1071
2.56 0.0000 0.1244 0.1412
2.58 0.0000 0.1391 0.1748
2.60 0.0000 0.1538 0.2034
2.62 0.0000 0.1687 0.2232
2.64 0.0000 0.1842 0.2319
2.66 0.0000 0.2001 0.2305
2.68 0.0000 0.2167 0.2231
2.70 0.0000 0.2347 0.2156
2.72 0.0000 0.2557 0.2148
2.74 0.0000 0.2816 0.2261
2.76 0.0000 0.3146 0.2520
2.78 0.0000 0.3564 0.2915
2.80 0.0000 0.4077 0.3403
2.82 0.0000 0.4677 0.3919
2.84 0.0000 0.5340 0.4397
2.86 0.0000 0.6023 0.4787
2.88 0.0000 0.6676 0.5069
2.90 0.0000 0.7245 0.5257
2.92 0.0001 0.7692 0.5393
2.94 0.0002 0.8000 0.5528
2.96 0.0007 0.8176 0.5710
2.98 0.0018 0.8248 0.5972
3.00 0.0042 0.8259 0.6324
3.02 0.0096 0.8257 0.6761
3.04 0.0202 0.8286 0.7264
3.06 0.0398 0.8378 0.7810
3.08 0.0733 0.8556 0.8378
3.10 0.1266 0.8832 0.8954
3.12 0.2058 0.9213 0.9535
3.14 0.3152 0.9704 1.0124
3.16 0.4563 1.0310 1.0728
3.18 0.6259 1.1035 1.1356
3.20 0.8158 1.1873 1.2006
3.22 1.0138 1.2807 1.2674
3.24 1.2055 1.3800 1.3348
3.26 1.3778 1.4801 1.4016
3.28 1.5222 1.5750 1.4671
3.30 1.6370 1.6590 1.5313
3.32 1.7271 1.7276 1.5952
3.34 1.8021 1.7788 1.6601
3.36 1.8728 1.8128 1.7269
3.38 1.9478 1.8318 1.7944
3.40 2.0321 1.8391 1.8587
3.42 2.1278 1.8375 1.9135
3.44 2.2358 1.8293 1.9516
3.46 2.3573 1.8160 1.9670
3.48 2.4931 1.7985 1.9572
3.50 2.6420 1.7777 1.9241
3.52 2.7979 1.7549 1.8739
3.54 2.9484 1.7315 1.8148
3.56 3.0761 1.7093 1.7561
3.58 3.1621 1.6898 1.7055
3.60 3.1915 1.6737 1.6690
3.62 3.1581 1.6613 1.6498
3.64 3.0668 1.6520 1.6482
3.66 2.9326 1.6449 1.6618
3.68 2.7766 1.6389 1.6858
3.70 2.6201 1.6333 1.7141
3.72 2.4793 1.6281 1.7406
3.74 2.3625 1.6244 1.7602
3.76 2.2690 1.6238 1.7704
3.78 2.1916 1.6283 1.7707
3.80 2.1197 1.6392 1.7624
3.82 2.0429 1.6571 1.7490
3.84 1.9534 1.6817 1.7347
3.86 1.8475 1.7125 1.7247
3.88 1.7252 1.7489 1.7239
3.90 1.5897 1.7908 1.7360
3.92 1.4466 1.8384 1.7625
3.94 1.3019 1.8922 1.8022
3.96 1.1615 1.9515 1.8513
3.98 1.0311 2.0154 1.9046
4.00 0.9161 2.0816 1.9566
4.02 0.8219 2.1480 2.0027
4.04 0.7541 2.2125 2.0406
4.06 0.7179 2.2739 2.0703
4.08 0.7173 2.3318 2.0942
4.10 0.7533 2.3865 2.1159
4.12 0.8241 2.4390 2.1400
4.14 0.9249 2.4906 2.1704
4.16 1.0490 2.5434 2.2103
4.18 1.1884 2.5999 2.2612
4.20 1.3353 2.6624 2.3235
4.22 1.4822 2.7324 2.3969
4.24 1.6226 2.8099 2.4809
4.26 1.7506 2.8931 2.5750
4.28 1.8615 2.9794 2.6794
4.30 1.9525 3.0658 2.7940
4.32 2.0228 3.1505 2.9184
4.34 2.0748 3.2329 3.0510
4.36 2.1139 3.3136 3.1888
4.38 2.1474 3.3940 3.3282
4.40 2.1834 3.4752 3.4647
4.42 2.2282 3.5573 3.5947
4.44 2.2858 3.6398 3.7154
4.46 2.3568 3.7217 3.8256
4.48 2.4404 3.8020 3.9260
4.50 2.5349 3.8805 4.0189
4.52 2.6409 3.9575 4.1071
4.54 2.7617 4.0337 4.1935
4.56 2.9035 4.1099 4.2798
4.58 3.0734 4.1866 4.3663
4.60 3.2762 4.2636 4.4523
4.62 3.5109 4.3409 4.5362
4.64 3.7695 4.4183 4.6167
4.66 4.0368 4.4959 4.6928
4.68 4.2939 4.5743 4.7643
4.70 4.5224 4.6544 4.8316
4.72 4.7089 4.7371 4.8959
4.74 4.8484 4.8236 4.9590
4.76 4.9455 4.9147 5.0231
4.78 5.0139 5.0110 5.0907
4.80 5.0720 5.1123 5.1643
4.82 5.1380 5.2176 5.2451
4.84 5.2241 5.3245 5.3328
4.86 5.3337 5.4297 5.4255
4.88 5.4600 5.5298 5.5200
4.90 5.5897 5.6212 5.6124
4.92 5.7074 5.7019 5.6996
4.94 5.8016 5.7712 5.7793
4.96 5.8678 5.8306 5.8508
4.98 5.9110 5.8831 5.9138
5.00 5.9429 5.9327 5.9685
5.02 5.9794 5.9834 6.0148
5.04 6.0354 6.0382 6.0526
5.06 6.1206 6.0980 6.0827
5.08 6.2370 6.1615 6.1065
5.10 6.3784 6.2250 6.1264
5.12 6.5327 6.2842 6.1452
5.14 6.6854 6.3347 6.1655
5.16 6.8235 6.3734 6.1887
5.18 6.9389 6.3986 6.2149
5.20 7.0295 6.4101 6.2428
5.22 7.0987 6.4089 6.2702
5.24 7.1541 6.3968 6.2947
5.26 7.2045 6.3766 6.3149
5.28 7.2578 6.3515 6.3299
5.30 7.3187 6.3254 6.3398
5.32 7.3875 6.3020 6.3446
5.34 7.4606 6.2848 6.3442
5.36 7.5315 6.2761 6.3389
5.38 7.5921 6.2772 6.3295
5.40 7.6346 6.2874 6.3183
5.42 7.6527 6.3041 6.3095
5.44 7.6424 6.3228 6.3078
5.46 7.6032 6.3381 6.3174
5.48 7.5396 6.3446 6.3394
5.50 7.4600 6.3388 6.3715
5.52 7.3759 6.3201 6.4081
5.54 7.2988 6.2900 6.4411
5.56 7.2363 6.2516 6.4626
5.58 7.1905 6.2075 6.4663
5.60 7.1572 6.1588 6.4487
5.62 7.1286 6.1051 6.4093
5.64 7.0965 6.0454 6.3502
5.66 7.0548 5.9788 6.2754
5.68 7.0013 5.9054 6.1894
5.70 6.9366 5.8264 6.0966
5.72 6.8632 5.7432 6.0000
5.74 6.7835 5.6570 5.9012
5.76 6.6992 5.5690 5.8007
5.78 6.6105 5.4802 5.6985
5.80 6.5158 5.3923 5.5947
5.82 6.4113 5.3072 5.4900
5.84 6.2920 5.2266 5.3864
5.86 6.1531 5.1514 5.2860
5.88 5.9918 5.0811 5.1905
5.90 5.8089 5.0141 5.1007
5.92 5.6092 4.9479 5.0158
5.94 5.4001 4.8806 4.9338
5.96 5.1896 4.8109 4.8522
5.98 4.9845 4.7386 4.7689
6.00 4.7894 4.6646 4.6825
6.02 4.6077 4.5901 4.5932
6.04 4.4422 4.5161 4.5015
6.06 4.2964 4.4435 4.4087
6.08 4.1740 4.3726 4.3161
6.10 4.0781 4.3036 4.2251
6.12 4.0097 4.2366 4.1376
6.14 3.9662 4.1717 4.0549
6.16 3.9413 4.1092 3.9782
6.18 3.9261 4.0489 3.9081
6.20 3.9107 3.9902 3.8442
6.22 3.8865 3.9322 3.7852
6.24 3.8469 3.8736 3.7296
6.26 3.7891 3.8132 3.6761
6.28 3.7138 3.7504 3.6239
6.30 3.6243 3.6854 3.5730
6.32 3.5256 3.6187 3.5234
6.34 3.4227 3.5518 3.4758
6.36 3.3199 3.4861 3.4304
6.38 3.2200 3.4235 3.3872
6.40 3.1246 3.3655 3.3464
6.42 3.0346 3.3132 3.3076
6.44 2.9510 3.2672 3.2709
6.46 2.8747 3.2268 3.2361
6.48 2.8074 3.1906 3.2029
6.50 2.7508 3.1568 3.1714
6.52 2.7065 3.1233 3.1414
6.54 2.6762 3.0886 3.1126
6.56 2.6606 3.0523 3.0846
6.58 2.6601 3.0148 3.0570
6.60 2.6736 2.9773 3.0293
6.62 2.6989 2.9412 3.0013
6.64 2.7322 2.9075 2.9731
6.66 2.7684 2.8768 2.9448
6.68 2.8012 2.8488 2.9169
6.70 2.8243 2.8230 2.8897
6.72 2.8325 2.7986 2.8637
6.74 2.8228 2.7749 2.8393
6.76 2.7956 2.7517 2.8170
6.78 2.7539 2.7285 2.7971
6.80 2.7026 2.7056 2.7798
6.82 2.6467 2.6830 2.7646
6.84 2.5900 2.6606 2.7505
6.86 2.5352 2.6386 2.7364
6.88 2.4836 2.6168 2.7210
6.90 2.4366 2.5949 2.7033
6.92 2.3955 2.5726 2.6830
6.94 2.3620 2.5501 2.6602
```

Each is summed from zero, a row standing for 0.01 eV on either side, and the table gives the photon energy by which the area reaches each value. Areas are used since the mesh leaves spikes in the curve itself.

| Area under ε₂ from zero (eV) | Reached at rest by (eV) | At 300 K, pattern 1 (eV) | At 300 K, pattern 2 (eV) | Shift (meV) |
| --- | --- | --- | --- | --- |
| 0.01 | 3.131 | 2.551 | 2.576 | −567 ± 12 |
| 0.03 | 3.178 | 2.674 | 2.669 | −506 ± 2 |
| 0.1 | 3.251 | 2.866 | 2.886 | −375 ± 10 |
| 0.3 | 3.372 | 3.114 | 3.161 | −234 ± 24 |
| 1 | 3.636 | 3.563 | 3.586 | −62 ± 11 |
| 3 | 4.655 | 4.444 | 4.478 | −194 ± 17 |

The area in each window, in eV, shows how the motion changes the absorption there.

| Window (eV) | At rest | At 300 K |
| --- | --- | --- |
| 2.0 to 2.5 | 0.0000 | 0.0035 ± 0.0015 |
| 2.5 to 3.0 | 0.0001 | 0.1800 ± 0.0180 |
| 3.0 to 3.5 | 0.5873 | 0.6839 ± 0.0040 |
| 3.5 to 4.0 | 1.1406 | 0.8706 ± 0.0076 |
| 4.0 to 4.5 | 0.7867 | 1.4119 ± 0.0448 |
| 4.5 to 5.0 | 2.2730 | 2.4820 ± 0.0250 |
| 5.0 to 5.5 | 3.5108 | 3.1305 ± 0.0103 |
| 5.5 to 6.0 | 3.2583 | 2.8368 ± 0.0450 |
| 6.0 to 6.5 | 1.8453 | 1.9065 ± 0.0173 |

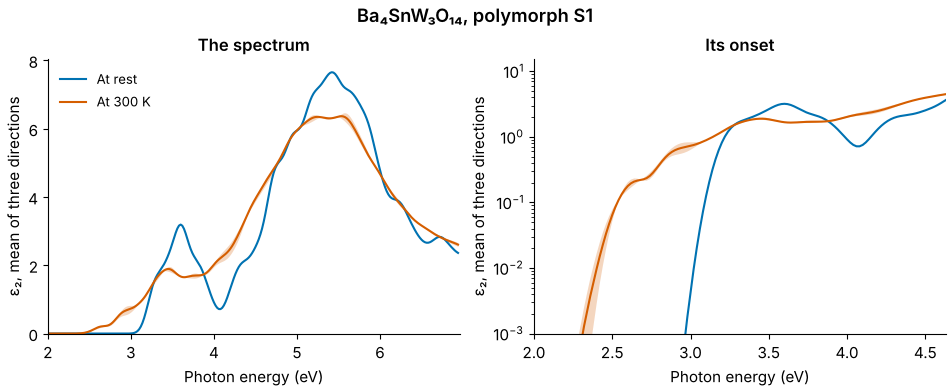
The imaginary part of the permittivity in a supercell of 88 atoms, at rest and displaced as at 300 K, on a linear and a logarithmic scale. The shading spans the two pairs of arrangements. Both curves have the same Gaussian smearing of 0.1 eV.

### Limits

The mesh's least gap at rest is 3.02 eV, against 3.01 eV at the wave vectors where the gap's shift is followed. A mesh this coarse can leave false peaks in either curve, and no finer one was tried.

The smallest areas can follow the smearing's tail and each arrangement's outermost levels, whose least gaps on the mesh are 2.42, 2.64, 2.54 and 2.66 eV. Those depend on the supercell's size, so these shifts aren't the gap's.

Electrons and holes don't interact, the gap is that of r²SCAN+rVV10, and spin–orbit coupling, thermal expansion and polar waves longer than the supercell are left out.

The bars are half the difference between two pairs of arrangements, and at least one in the last digit. They cover sampling alone, and two pairs can agree by chance.

The displacements are those of PET-MAD's harmonic phonons, and DFT's restoring work on them is 1.16 times the harmonic one.

### Wall time and hardware

VASP, r²SCAN+rVV10, self-consistent density and optical spectrum of a supercell of 88 atoms: a median of 46 min of wall time each (42 to 66 over 3 runs, to the nearest minute), on 60 virtual x86-64 CPUs of shared hosts, with one rank on each or on every other one
VASP, r²SCAN+rVV10, self-consistent density and optical spectrum of a supercell of 88 atoms: a median of 78.5 min of wall time each (73 to 84 over 2 runs, to the nearest minute), on 16 virtual x86-64 CPUs of shared hosts
